# Absorption with the atoms in motion: ErCrInO5, polymorph F1

The nominal charges in ErCrInO5 are Er +3, Cr +6, In +1 and O -2.

## Absorption with the atoms in motion, of ErCrInO5 in polymorph F1

Structure: F1-1 (Pmc21), 32 atoms; these results are for that ordering alone
Spins: parallel (Cr↑, Cr↑, Cr↑, Cr↑), held fully ordered at every temperature; U − J: Cr 1.8 eV, from the calculation of the Hubbard U

Displacing a supercell's atoms lets light drive transitions that the static crystal forbids, by momentum or by symmetry, and it shifts and smears the allowed ones. So the independent-particle spectrum of the main supercell of 64 atoms, from the calculation of the gap against temperature, is compared at rest and as displaced for 300 K. Each is VASP's, in r²SCAN+rVV10+U at the held density, on a 3×3×3 mesh of 14 distinct wave vectors, with Gaussians of 0.1 eV. It is used up to 5.25 eV, within which the empty bands cover every transition. The density comes from one wave vector and the mesh need not have the crystal's symmetry, so directions that should be alike can differ a little.

### At rest

The least gap on the mesh is 1.2499 eV. VASP printed these diagonal components:

```
  frequency dependent IMAGINARY DIELECTRIC FUNCTION (independent particle, no local field effects) density-density
     E(ev)      X         Y         Z
    0.000000    0.000000   -0.000000    0.000000
    0.100000    0.000000    0.000000    0.000000
    0.200000    0.000000    0.000000    0.000000
    0.300000    0.000000    0.000000    0.000000
    0.400000    0.000000    0.000000    0.000000
    0.500000    0.000000    0.000000    0.000000
    0.600000    0.000000    0.000000    0.000000
    0.700000    0.000000    0.000000    0.000000
    0.800000    0.000000    0.000000    0.000000
    0.900000    0.000000    0.000000    0.000000
    1.000000    0.000000    0.000000    0.000000
    1.100000    0.000000    0.000000    0.000000
    1.200000    0.000077    0.000076    0.000090
    1.300000    0.004894    0.002491    0.004208
    1.400000    0.089967    0.016424    0.046631
    1.500000    0.448791    0.052460    0.214580
    1.600000    0.843725    0.149531    0.479904
    1.700000    1.006994    0.288708    0.681355
    1.800000    1.140309    0.308768    0.857225
    1.900000    1.842582    0.272259    0.768722
    2.000000    2.564684    0.336560    0.737435
    2.100000    2.843259    0.526679    1.286129
    2.200000    1.995659    0.590194    1.893720
    2.300000    1.141869    0.548018    2.110415
    2.400000    0.756506    0.577760    2.038504
    2.500000    0.714380    0.701328    1.966892
    2.600000    0.722578    0.888593    1.685597
    2.700000    0.798323    1.013379    1.383063
    2.800000    0.701076    0.947391    1.143113
    2.900000    0.648882    1.164854    1.447933
    3.000000    0.722121    1.172907    1.411361
    3.100000    0.699582    1.103406    1.223718
    3.200000    0.634723    1.222753    1.036872
    3.300000    0.656699    1.232062    1.075107
    3.400000    0.676499    1.215182    1.204569
    3.500000    0.646550    1.144749    1.298234
    3.600000    0.823644    1.052075    1.502243
    3.700000    1.509596    1.214967    1.953980
    3.800000    2.056863    1.312336    2.051354
    3.900000    1.482200    1.483035    2.055369
    4.000000    1.353821    1.624353    2.188282
    4.100000    2.025365    1.684208    2.413403
    4.200000    2.287246    1.602611    2.594771
    4.300000    2.331982    1.565279    2.293372
    4.400000    2.614810    1.918309    2.304690
    4.500000    2.867229    2.050887    2.656821
    4.600000    3.489794    2.316664    3.176450
    4.700000    4.356014    2.915654    3.671048
    4.800000    5.292933    3.360550    4.115269
    4.900000    5.174299    3.440790    4.106453
    5.000000    5.060458    3.333458    4.195824
    5.100000    5.055815    3.256035    4.566662
    5.200000    5.170026    3.268197    4.652776
```

### At 300 K, pattern 1, forward

The least gap on the mesh is 0.9589 eV. VASP printed these diagonal components:

```
  frequency dependent IMAGINARY DIELECTRIC FUNCTION (independent particle, no local field effects) density-density
     E(ev)      X         Y         Z
    0.000000    0.000000    0.000000   -0.000000
    0.100000    0.000000    0.000000    0.000000
    0.200000    0.000000    0.000000    0.000000
    0.300000    0.000000    0.000000    0.000000
    0.400000    0.000000    0.000000    0.000000
    0.500000    0.000000    0.000000    0.000000
    0.600000    0.000000    0.000000    0.000000
    0.700000    0.000003    0.000000    0.000006
    0.800000    0.000544    0.000088    0.000852
    0.900000    0.019591    0.004044    0.022103
    1.000000    0.179585    0.042025    0.137653
    1.100000    0.462505    0.107248    0.267568
    1.200000    0.593466    0.096447    0.286429
    1.300000    0.887044    0.088162    0.276027
    1.400000    0.966793    0.107049    0.277290
    1.500000    0.712285    0.120329    0.336090
    1.600000    0.809638    0.180527    0.481818
    1.700000    1.077421    0.239455    0.644930
    1.800000    1.606352    0.278966    0.760795
    1.900000    1.899232    0.342220    0.930743
    2.000000    1.413849    0.443957    1.150165
    2.100000    1.279628    0.561638    1.411522
    2.200000    1.373438    0.606166    1.432866
    2.300000    1.206955    0.623415    1.446116
    2.400000    1.068410    0.639521    1.598574
    2.500000    0.973121    0.706449    1.762619
    2.600000    0.909687    0.890543    1.758762
    2.700000    0.866548    0.961344    1.498432
    2.800000    0.828820    1.029413    1.388146
    2.900000    0.814344    1.129437    1.379037
    3.000000    0.798684    1.146922    1.350787
    3.100000    0.845083    1.116216    1.380311
    3.200000    0.899537    1.100570    1.328301
    3.300000    0.990055    1.165561    1.249624
    3.400000    1.123257    1.235633    1.317908
    3.500000    1.328961    1.292119    1.548213
    3.600000    1.659700    1.318861    1.774252
    3.700000    1.791452    1.360136    1.917891
    3.800000    1.810781    1.395507    2.006150
    3.900000    1.935467    1.438075    2.121695
    4.000000    2.280275    1.570249    2.251477
    4.100000    2.628010    1.764976    2.502884
    4.200000    2.902434    1.893255    2.695859
    4.300000    2.919493    2.035619    2.708171
    4.400000    3.084053    2.275090    3.006446
    4.500000    3.590456    2.532320    3.568360
    4.600000    4.115337    2.640356    3.892752
    4.700000    4.322047    2.783097    3.924816
    4.800000    4.654967    3.065034    4.025723
    4.900000    4.931887    3.290212    4.228864
    5.000000    4.852969    3.346832    4.381605
    5.100000    4.731406    3.329377    4.336233
    5.200000    4.606959    3.294428    4.362546
```

### At 300 K, pattern 1, reversed

The least gap on the mesh is 0.8639 eV. VASP printed these diagonal components:

```
  frequency dependent IMAGINARY DIELECTRIC FUNCTION (independent particle, no local field effects) density-density
     E(ev)      X         Y         Z
    0.000000   -0.000000    0.000000    0.000000
    0.100000    0.000000    0.000000    0.000000
    0.200000    0.000000    0.000000    0.000000
    0.300000    0.000000    0.000000    0.000000
    0.400000    0.000000    0.000000    0.000000
    0.500000    0.000000    0.000000    0.000000
    0.600000    0.000002    0.000001    0.000002
    0.700000    0.000396    0.000116    0.000272
    0.800000    0.010734    0.002876    0.008447
    0.900000    0.073024    0.017871    0.072304
    1.000000    0.267738    0.062308    0.240089
    1.100000    0.552063    0.135411    0.379672
    1.200000    0.626984    0.121704    0.310110
    1.300000    0.750781    0.104357    0.306590
    1.400000    0.889416    0.140338    0.466501
    1.500000    0.942731    0.186974    0.553069
    1.600000    1.056162    0.252583    0.671908
    1.700000    1.177694    0.309747    0.877368
    1.800000    1.287948    0.377096    1.045852
    1.900000    1.269304    0.422631    1.108071
    2.000000    1.364083    0.497322    1.249369
    2.100000    1.521480    0.609248    1.488611
    2.200000    1.512341    0.668891    1.658536
    2.300000    1.238362    0.683670    1.675469
    2.400000    1.055905    0.737061    1.536108
    2.500000    0.945857    0.854179    1.535742
    2.600000    0.771601    0.931690    1.478326
    2.700000    0.672538    0.949568    1.309168
    2.800000    0.658898    1.069170    1.237465
    2.900000    0.747824    1.178505    1.240735
    3.000000    0.893770    1.207206    1.201500
    3.100000    0.902606    1.153406    1.268354
    3.200000    0.898639    1.136528    1.335033
    3.300000    0.927040    1.259911    1.427689
    3.400000    1.004304    1.443714    1.637124
    3.500000    1.164470    1.404446    1.755676
    3.600000    1.277718    1.258102    1.665978
    3.700000    1.473254    1.243543    1.692019
    3.800000    1.890093    1.363247    1.963151
    3.900000    2.192729    1.459129    2.132312
    4.000000    2.290410    1.622870    2.191968
    4.100000    2.618552    1.823589    2.343592
    4.200000    2.910165    1.942810    2.553587
    4.300000    3.013848    1.993575    2.681463
    4.400000    3.265942    2.031687    2.886238
    4.500000    3.643296    2.243508    3.246636
    4.600000    3.954351    2.620416    3.558452
    4.700000    4.281362    3.017601    3.867661
    4.800000    4.510606    3.247160    4.195294
    4.900000    4.604779    3.440191    4.375132
    5.000000    4.824699    3.486336    4.391547
    5.100000    4.988123    3.462230    4.379387
    5.200000    5.086747    3.514419    4.449323
```

### At 300 K, pattern 2, forward

The least gap on the mesh is 0.5066 eV. VASP printed these diagonal components:

```
  frequency dependent IMAGINARY DIELECTRIC FUNCTION (independent particle, no local field effects) density-density
     E(ev)      X         Y         Z
    0.000000    0.000000   -0.000000   -0.000000
    0.100000    0.000035    0.000003    0.000009
    0.200000    0.000261    0.000022    0.000072
    0.300000    0.000697    0.000204    0.000281
    0.400000    0.008351    0.004257    0.003974
    0.500000    0.035973    0.016984    0.017322
    0.600000    0.026368    0.010642    0.016177
    0.700000    0.057033    0.013949    0.057048
    0.800000    0.222729    0.045574    0.169361
    0.900000    0.496126    0.078707    0.324497
    1.000000    0.577250    0.117075    0.385137
    1.100000    0.317347    0.145411    0.340709
    1.200000    0.263399    0.161224    0.377574
    1.300000    0.448952    0.160829    0.483993
    1.400000    0.834300    0.180970    0.638707
    1.500000    1.041672    0.204942    0.710550
    1.600000    1.162109    0.229465    0.734133
    1.700000    1.311581    0.296309    0.898311
    1.800000    1.355538    0.351914    1.030843
    1.900000    1.429679    0.398541    1.041406
    2.000000    1.697411    0.495949    1.068162
    2.100000    1.736800    0.582556    1.171949
    2.200000    1.397025    0.637285    1.392487
    2.300000    0.959879    0.668490    1.588840
    2.400000    0.791492    0.664004    1.679729
    2.500000    0.768658    0.694412    1.563926
    2.600000    0.841605    0.922619    1.520826
    2.700000    0.901799    1.143603    1.625617
    2.800000    0.946449    1.189066    1.587449
    2.900000    0.964430    1.215125    1.492235
    3.000000    0.836454    1.226484    1.417855
    3.100000    0.741352    1.248716    1.364966
    3.200000    0.804347    1.305215    1.309731
    3.300000    1.041891    1.380693    1.374542
    3.400000    1.193050    1.411118    1.542811
    3.500000    1.248441    1.342543    1.630856
    3.600000    1.421077    1.319299    1.739134
    3.700000    1.635844    1.320927    1.862293
    3.800000    1.911087    1.390823    1.850519
    3.900000    2.179685    1.490941    1.942552
    4.000000    2.425549    1.528744    2.112147
    4.100000    2.596964    1.650859    2.299996
    4.200000    2.709951    1.791896    2.603493
    4.300000    2.942580    1.969584    2.725314
    4.400000    3.336743    2.219410    3.019605
    4.500000    3.712853    2.442391    3.434848
    4.600000    4.172565    2.703898    3.763398
    4.700000    4.423441    2.960210    3.900911
    4.800000    4.674246    3.251066    3.963813
    4.900000    4.537683    3.420361    4.128503
    5.000000    4.500738    3.465075    4.209627
    5.100000    4.679283    3.536340    4.507584
    5.200000    4.914859    3.519015    4.669013
```

### At 300 K, pattern 2, reversed

The least gap on the mesh is 0.8450 eV. VASP printed these diagonal components:

```
  frequency dependent IMAGINARY DIELECTRIC FUNCTION (independent particle, no local field effects) density-density
     E(ev)      X         Y         Z
    0.000000   -0.000000    0.000000    0.000000
    0.100000    0.000000    0.000000    0.000000
    0.200000    0.000000    0.000000    0.000000
    0.300000    0.000000    0.000000    0.000000
    0.400000    0.000000    0.000000    0.000000
    0.500000    0.000000    0.000000    0.000000
    0.600000    0.000033    0.000018    0.000027
    0.700000    0.003274    0.001699    0.002578
    0.800000    0.048381    0.025275    0.038652
    0.900000    0.141265    0.078458    0.124554
    1.000000    0.244945    0.096642    0.183766
    1.100000    0.380815    0.137931    0.275331
    1.200000    0.315369    0.150977    0.283696
    1.300000    0.264378    0.162835    0.367007
    1.400000    0.516153    0.174789    0.505893
    1.500000    0.946907    0.165464    0.658020
    1.600000    1.276556    0.196119    0.784828
    1.700000    1.307923    0.235969    0.808363
    1.800000    1.358032    0.314300    0.892814
    1.900000    1.575540    0.389368    1.150718
    2.000000    1.734935    0.441635    1.376499
    2.100000    1.451244    0.536748    1.523293
    2.200000    1.328752    0.635706    1.648294
    2.300000    1.222360    0.664215    1.624115
    2.400000    1.170978    0.694427    1.539207
    2.500000    1.127126    0.829817    1.442435
    2.600000    0.958757    1.003091    1.464738
    2.700000    0.858458    1.085475    1.536722
    2.800000    0.816942    1.138518    1.427919
    2.900000    0.733139    1.109457    1.258570
    3.000000    0.704659    1.043677    1.154620
    3.100000    0.808592    1.076953    1.163831
    3.200000    0.977628    1.120181    1.275759
    3.300000    1.001250    1.068426    1.279255
    3.400000    1.010640    1.001051    1.316064
    3.500000    1.152610    1.036123    1.455932
    3.600000    1.337563    1.155000    1.598803
    3.700000    1.479786    1.258235    1.721707
    3.800000    1.699468    1.296486    1.876771
    3.900000    2.014111    1.293246    2.092573
    4.000000    2.193671    1.362267    2.195684
    4.100000    2.356716    1.559936    2.244503
    4.200000    2.504629    1.740094    2.515382
    4.300000    2.877182    2.062629    2.725184
    4.400000    3.321133    2.292846    2.870117
    4.500000    3.536449    2.393815    3.123244
    4.600000    3.690776    2.564696    3.452583
    4.700000    3.893622    2.692948    3.680975
    4.800000    4.062974    2.901115    3.801068
    4.900000    4.204025    3.066461    3.974322
    5.000000    4.422573    3.095369    4.079318
    5.100000    4.722135    3.164526    4.209312
    5.200000    4.680877    3.187865    4.305846
```

### The onset and the weight

VASP's data file has the same curves more finely. Averaged over the three directions, over steps of 0.02 eV, and over each pair of arrangements, they are:

```
E (eV), at rest, pattern 1, pattern 2
0.20 0.0000 0.0000 0.0001
0.22 0.0000 0.0000 0.0001
0.24 0.0000 0.0000 0.0001
0.26 0.0000 0.0000 0.0001
0.28 0.0000 0.0000 0.0001
0.30 0.0000 0.0000 0.0002
0.32 0.0000 0.0000 0.0003
0.34 0.0000 0.0000 0.0006
0.36 0.0000 0.0000 0.0010
0.38 0.0000 0.0000 0.0017
0.40 0.0000 0.0000 0.0028
0.42 0.0000 0.0000 0.0043
0.44 0.0000 0.0000 0.0062
0.46 0.0000 0.0000 0.0082
0.48 0.0000 0.0000 0.0102
0.50 0.0000 0.0000 0.0117
0.52 0.0000 0.0000 0.0124
0.54 0.0000 0.0000 0.0123
0.56 0.0000 0.0000 0.0115
0.58 0.0000 0.0000 0.0101
0.60 0.0000 0.0000 0.0089
0.62 0.0000 0.0000 0.0084
0.64 0.0000 0.0000 0.0090
0.66 0.0000 0.0000 0.0114
0.68 0.0000 0.0001 0.0159
0.70 0.0000 0.0001 0.0227
0.72 0.0000 0.0003 0.0320
0.74 0.0000 0.0006 0.0436
0.76 0.0000 0.0012 0.0574
0.78 0.0000 0.0023 0.0735
0.80 0.0000 0.0040 0.0918
0.82 0.0000 0.0066 0.1123
0.84 0.0000 0.0106 0.1348
0.86 0.0000 0.0162 0.1588
0.88 0.0000 0.0242 0.1834
0.90 0.0000 0.0351 0.2071
0.92 0.0000 0.0496 0.2283
0.94 0.0000 0.0686 0.2455
0.96 0.0000 0.0925 0.2577
0.98 0.0000 0.1216 0.2646
1.00 0.0000 0.1551 0.2673
1.02 0.0000 0.1917 0.2672
1.04 0.0000 0.2290 0.2661
1.06 0.0000 0.2641 0.2653
1.08 0.0000 0.2941 0.2655
1.10 0.0000 0.3169 0.2662
1.12 0.0000 0.3315 0.2667
1.14 0.0000 0.3387 0.2661
1.16 0.0000 0.3405 0.2640
1.18 0.0000 0.3396 0.2612
1.20 0.0001 0.3394 0.2589
1.22 0.0002 0.3424 0.2591
1.24 0.0005 0.3503 0.2639
1.26 0.0010 0.3636 0.2746
1.28 0.0020 0.3815 0.2917
1.30 0.0040 0.4022 0.3150
1.32 0.0073 0.4235 0.3431
1.34 0.0126 0.4429 0.3747
1.36 0.0211 0.4586 0.4081
1.38 0.0336 0.4691 0.4418
1.40 0.0514 0.4743 0.4751
1.42 0.0754 0.4750 0.5071
1.44 0.1063 0.4731 0.5377
1.46 0.1443 0.4709 0.5669
1.48 0.1889 0.4711 0.5946
1.50 0.2388 0.4756 0.6212
1.52 0.2921 0.4858 0.6465
1.54 0.3462 0.5018 0.6702
1.56 0.3985 0.5230 0.6922
1.58 0.4470 0.5481 0.7122
1.60 0.4907 0.5755 0.7305
1.62 0.5299 0.6040 0.7474
1.64 0.5655 0.6329 0.7636
1.66 0.5986 0.6618 0.7793
1.68 0.6297 0.6911 0.7947
1.70 0.6589 0.7212 0.8097
1.72 0.6853 0.7528 0.8241
1.74 0.7086 0.7861 0.8382
1.76 0.7291 0.8213 0.8524
1.78 0.7485 0.8573 0.8675
1.80 0.7690 0.8927 0.8840
1.82 0.7936 0.9253 0.9025
1.84 0.8246 0.9531 0.9232
1.86 0.8635 0.9742 0.9461
1.88 0.9098 0.9879 0.9709
1.90 0.9613 0.9951 0.9976
1.92 1.0144 0.9976 1.0260
1.94 1.0660 0.9986 1.0553
1.96 1.1148 1.0010 1.0846
1.98 1.1626 1.0077 1.1120
2.00 1.2134 1.0202 1.1354
2.02 1.2717 1.0389 1.1528
2.04 1.3396 1.0627 1.1634
2.06 1.4143 1.0899 1.1678
2.08 1.4882 1.1182 1.1682
2.10 1.5506 1.1451 1.1672
2.12 1.5912 1.1688 1.1671
2.14 1.6033 1.1877 1.1688
2.16 1.5866 1.2009 1.1716
2.18 1.5466 1.2078 1.1738
2.20 1.4930 1.2083 1.1730
2.22 1.4359 1.2029 1.1680
2.24 1.3831 1.1923 1.1587
2.26 1.3381 1.1780 1.1464
2.28 1.3003 1.1619 1.1334
2.30 1.2668 1.1458 1.1215
2.32 1.2345 1.1313 1.1118
2.34 1.2021 1.1198 1.1046
2.36 1.1709 1.1117 1.0992
2.38 1.1441 1.1072 1.0945
2.40 1.1249 1.1061 1.0900
2.42 1.1152 1.1080 1.0851
2.44 1.1143 1.1122 1.0802
2.46 1.1189 1.1178 1.0757
2.48 1.1245 1.1239 1.0724
2.50 1.1272 1.1296 1.0712
2.52 1.1251 1.1338 1.0731
2.54 1.1186 1.1360 1.0787
2.56 1.1102 1.1353 1.0884
2.58 1.1031 1.1312 1.1021
2.60 1.0992 1.1232 1.1187
2.62 1.0985 1.1111 1.1369
2.64 1.0986 1.0955 1.1547
2.66 1.0954 1.0776 1.1706
2.68 1.0848 1.0594 1.1831
2.70 1.0643 1.0432 1.1917
2.72 1.0346 1.0309 1.1962
2.74 0.9997 1.0241 1.1970
2.76 0.9661 1.0231 1.1950
2.78 0.9414 1.0273 1.1905
2.80 0.9317 1.0355 1.1843
2.82 0.9404 1.0457 1.1764
2.84 0.9666 1.0564 1.1669
2.86 1.0050 1.0662 1.1557
2.88 1.0479 1.0747 1.1429
2.90 1.0865 1.0815 1.1288
2.92 1.1141 1.0871 1.1139
2.94 1.1274 1.0915 1.0992
2.96 1.1273 1.0950 1.0855
2.98 1.1173 1.0977 1.0736
3.00 1.1020 1.0998 1.0642
3.02 1.0848 1.1017 1.0577
3.04 1.0671 1.1036 1.0546
3.06 1.0488 1.1059 1.0552
3.08 1.0293 1.1085 1.0596
3.10 1.0089 1.1110 1.0676
3.12 0.9895 1.1130 1.0786
3.14 0.9739 1.1142 1.0916
3.16 0.9644 1.1148 1.1054
3.18 0.9619 1.1152 1.1191
3.20 0.9650 1.1166 1.1321
3.22 0.9710 1.1201 1.1443
3.24 0.9771 1.1268 1.1560
3.26 0.9817 1.1373 1.1676
3.28 0.9848 1.1519 1.1793
3.30 0.9881 1.1702 1.1910
3.32 0.9932 1.1916 1.2026
3.34 1.0011 1.2155 1.2139
3.36 1.0114 1.2409 1.2248
3.38 1.0224 1.2671 1.2354
3.40 1.0319 1.2936 1.2458
3.42 1.0378 1.3199 1.2565
3.44 1.0394 1.3455 1.2679
3.46 1.0374 1.3703 1.2805
3.48 1.0334 1.3937 1.2948
3.50 1.0300 1.4155 1.3112
3.52 1.0301 1.4353 1.3303
3.54 1.0366 1.4526 1.3521
3.56 1.0528 1.4675 1.3762
3.58 1.0820 1.4805 1.4019
3.60 1.1271 1.4925 1.4285
3.62 1.1895 1.5046 1.4547
3.64 1.2687 1.5184 1.4799
3.66 1.3611 1.5352 1.5035
3.68 1.4604 1.5556 1.5256
3.70 1.5589 1.5799 1.5464
3.72 1.6483 1.6079 1.5672
3.74 1.7214 1.6386 1.5891
3.76 1.7732 1.6714 1.6133
3.78 1.8010 1.7049 1.6406
3.80 1.8056 1.7381 1.6710
3.82 1.7907 1.7699 1.7041
3.84 1.7625 1.7999 1.7384
3.86 1.7290 1.8278 1.7725
3.88 1.6977 1.8542 1.8051
3.90 1.6742 1.8799 1.8354
3.92 1.6617 1.9062 1.8635
3.94 1.6606 1.9340 1.8902
3.96 1.6707 1.9642 1.9163
3.98 1.6914 1.9976 1.9427
4.00 1.7229 2.0348 1.9697
4.02 1.7661 2.0765 1.9976
4.04 1.8218 2.1228 2.0262
4.06 1.8890 2.1732 2.0556
4.08 1.9642 2.2263 2.0862
4.10 2.0405 2.2802 2.1183
4.12 2.1085 2.3322 2.1525
4.14 2.1589 2.3800 2.1889
4.16 2.1846 2.4217 2.2277
4.18 2.1838 2.4559 2.2685
4.20 2.1607 2.4826 2.3110
4.22 2.1247 2.5025 2.3551
4.24 2.0876 2.5174 2.4009
4.26 2.0608 2.5298 2.4485
4.28 2.0522 2.5427 2.4983
4.30 2.0648 2.5591 2.5506
4.32 2.0963 2.5814 2.6056
4.34 2.1406 2.6117 2.6631
4.36 2.1898 2.6511 2.7226
4.38 2.2370 2.7002 2.7832
4.40 2.2790 2.7588 2.8432
4.42 2.3165 2.8258 2.9012
4.44 2.3545 2.8996 2.9560
4.46 2.3991 2.9778 3.0078
4.48 2.4554 3.0580 3.0576
4.50 2.5258 3.1372 3.1074
4.52 2.6087 3.2132 3.1595
4.54 2.7003 3.2842 3.2152
4.56 2.7964 3.3494 3.2739
4.58 2.8943 3.4089 3.3336
4.60 2.9947 3.4634 3.3910
4.62 3.1006 3.5138 3.4431
4.64 3.2168 3.5615 3.4882
4.66 3.3470 3.6076 3.5265
4.68 3.4918 3.6533 3.5602
4.70 3.6478 3.6995 3.5921
4.72 3.8064 3.7471 3.6251
4.74 3.9565 3.7965 3.6607
4.76 4.0863 3.8473 3.6988
4.78 4.1868 3.8989 3.7379
4.80 4.2542 3.9497 3.7755
4.82 4.2897 3.9982 3.8091
4.84 4.2985 4.0429 3.8372
4.86 4.2883 4.0826 3.8592
4.88 4.2666 4.1167 3.8758
4.90 4.2406 4.1448 3.8884
4.92 4.2164 4.1673 3.8991
4.94 4.1983 4.1848 3.9100
4.96 4.1890 4.1980 3.9230
4.98 4.1890 4.2076 3.9401
5.00 4.1970 4.2138 3.9625
5.02 4.2107 4.2169 3.9909
5.04 4.2280 4.2170 4.0248
5.06 4.2478 4.2143 4.0624
5.08 4.2695 4.2097 4.1007
5.10 4.2929 4.2045 4.1361
5.12 4.3167 4.2004 4.1656
5.14 4.3384 4.1991 4.1873
5.16 4.3550 4.2018 4.2010
5.18 4.3636 4.2086 4.2087
5.20 4.3632 4.2192 4.2129
5.22 4.3552 4.2324 4.2163
```

Each is summed from zero, a row standing for 0.01 eV on either side, and the table gives the photon energy by which the area reaches each value. Areas are used since the mesh leaves spikes in the curve itself.

| Area under ε₂ from zero (eV) | Reached at rest by (eV) | At 300 K, pattern 1 (eV) | At 300 K, pattern 2 (eV) | Shift (meV) |
| --- | --- | --- | --- | --- |
| 0.01 | 1.474 | 0.999 | 0.816 | −566 ± 92 |
| 0.03 | 1.549 | 1.085 | 0.931 | −541 ± 77 |
| 0.1 | 1.684 | 1.289 | 1.196 | −442 ± 46 |
| 0.3 | 1.933 | 1.682 | 1.613 | −286 ± 34 |
| 1 | 2.466 | 2.359 | 2.299 | −137 ± 30 |
| 3 | 4.093 | 3.933 | 3.905 | −174 ± 14 |

The area in each window, in eV, shows how the motion changes the absorption there.

| Window (eV) | At rest | At 300 K |
| --- | --- | --- |
| 0.0 to 0.5 | 0.0000 | 0.0004 ± 0.0004 |
| 0.5 to 1.0 | 0.0000 | 0.0286 ± 0.0184 |
| 1.0 to 1.5 | 0.0154 | 0.1804 ± 0.0055 |
| 1.5 to 2.0 | 0.3607 | 0.4115 ± 0.0187 |
| 2.0 to 2.5 | 0.6626 | 0.5674 ± 0.0010 |
| 2.5 to 3.0 | 0.5304 | 0.5547 ± 0.0147 |
| 3.0 to 3.5 | 0.5054 | 0.5878 ± 0.0064 |
| 3.5 to 4.0 | 0.7526 | 0.8263 ± 0.0145 |
| 4.0 to 4.5 | 1.0652 | 1.2502 ± 0.0149 |
| 4.5 to 5.0 | 1.8525 | 1.8577 ± 0.0385 |

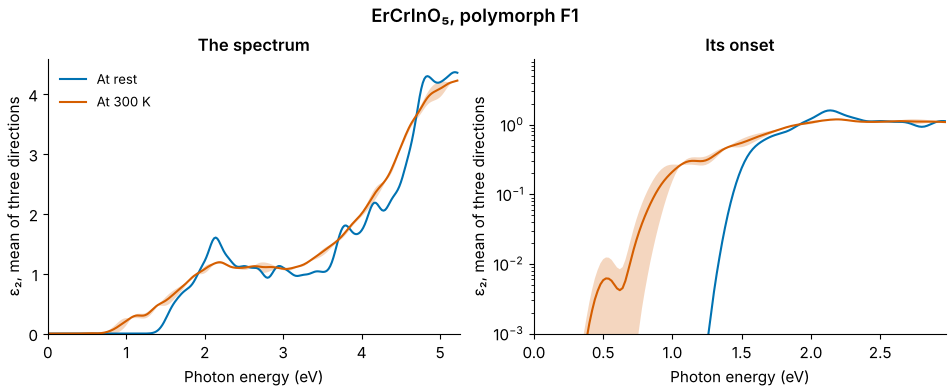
The imaginary part of the permittivity in a supercell of 64 atoms, at rest and displaced as at 300 K, on a linear and a logarithmic scale. The shading spans the two pairs of arrangements. Both curves have the same Gaussian smearing of 0.1 eV.

### Limits

The mesh's least gap at rest is 1.25 eV, against 1.22 eV at the wave vectors where the gap's shift is followed. A mesh this coarse can leave false peaks in either curve, and no finer one was tried.

The smallest areas can follow the smearing's tail and each arrangement's outermost levels, whose least gaps on the mesh are 0.96, 0.86, 0.51 and 0.84 eV. Those depend on the supercell's size, so these shifts aren't the gap's.

Electrons and holes don't interact, the gap is that of r²SCAN+rVV10+U, and spin–orbit coupling, thermal expansion and polar waves longer than the supercell are left out.

The bars are half the difference between two pairs of arrangements, and at least one in the last digit. They cover sampling alone, and two pairs can agree by chance.

The displacements are those of PET-MAD's harmonic phonons, and DFT's restoring work on them is 1.39 times the harmonic one.

### Wall time and hardware

VASP, r²SCAN+rVV10+U with spin, self-consistent density and optical spectrum of a supercell of 64 atoms: 35 min of wall time in one run, on 60 virtual x86-64 CPUs of shared hosts, with one rank on each or on every other one
VASP, r²SCAN+rVV10+U with spin, self-consistent density and optical spectrum of a supercell of 64 atoms: a median of 99 min of wall time each (61 to 110 over 4 runs, to the nearest minute), on 16 virtual x86-64 CPUs of shared hosts
